# Polymorphs under pressure: Cs3K4Hg9Au2Cl27, polymorph F1

DFT here is VASP in r²SCAN+rVV10.

The nominal charges in Cs3K4Hg9Au2Cl27 are Cs +1, K +1, Hg +2, Au +1 and Cl -1.

## The polymorphs of Cs3K4Hg9Au2Cl27 under pressure

Pressure favours the denser polymorph, since its free energy rises at a rate equal to its volume. All are counted from F1, which has the lowest free energy at 300 K among those calculated in DFT, though it need not have the lowest static energy. To first order, one that lies ΔF above it and differs in volume by ΔV overtakes it at P = −ΔF/ΔV, where one GPa times one Å³ is 6.2415 meV. The static energy ΔE gives a second estimate, without vibrations or the orderings' entropy.

No new runs are needed for this. A static energy is that of the polymorph's lowest state, as it was relaxed for the ranking in r²SCAN+rVV10, with no spin–orbit coupling, and a volume is the mean over its states by their shares at 300 K. The free energies are those of the polymorphs' ranking, which adds the learned potential's harmonic vibrations and the orderings' entropy to DFT's energies. A relaxation settles a volume only roughly, so a ΔV within a chosen 0.5%, here 0.144 Å³/atom, is taken to leave the crossing unresolved.

| polymorph | volume (Å³/atom) | ΔV (Å³/atom) | ΔF at 300 K (meV/atom) | static ΔE (meV/atom) | crossing at 300 K (GPa) | static crossing (GPa) |
| --- | --- | --- | --- | --- | --- | --- |
| F1 | 28.841 | 0.000 | 0.00 | 0.00 | — | — |
| S17 | 28.766 | -0.075 | +1.14 | +1.52 | unresolved | unresolved |
| S2 | 28.990 | +0.149 | +1.62 | +2.21 | none | none |
| S5 | 29.001 | +0.160 | +2.11 | +2.35 | none | none |
| S7 | 29.032 | +0.191 | +2.52 | +2.70 | none | none |
| S21 | 28.945 | +0.104 | +2.54 | +3.74 | unresolved | unresolved |
| S10 | 29.029 | +0.188 | +2.76 | +3.43 | none | none |
| S13 | 29.236 | +0.395 | +4.00 | +5.22 | none | none |
| S52 | 28.652 | -0.189 | +4.05 | +4.94 | above 3.3 | above 3.3 |
| S12 | 29.005 | +0.164 | +4.16 | +4.35 | none | none |
| S105 | 28.901 | +0.060 | +5.06 | +6.84 | unresolved | unresolved |
| S69 | 29.247 | +0.406 | +5.46 | +7.14 | none | none |
| S87 | 28.883 | +0.042 | +5.92 | +6.42 | unresolved | unresolved |
| S172 | 28.873 | +0.032 | +7.65 | +9.71 | unresolved | unresolved |
| S328 | 29.152 | +0.311 | +14.40 | +17.08 | none | none |

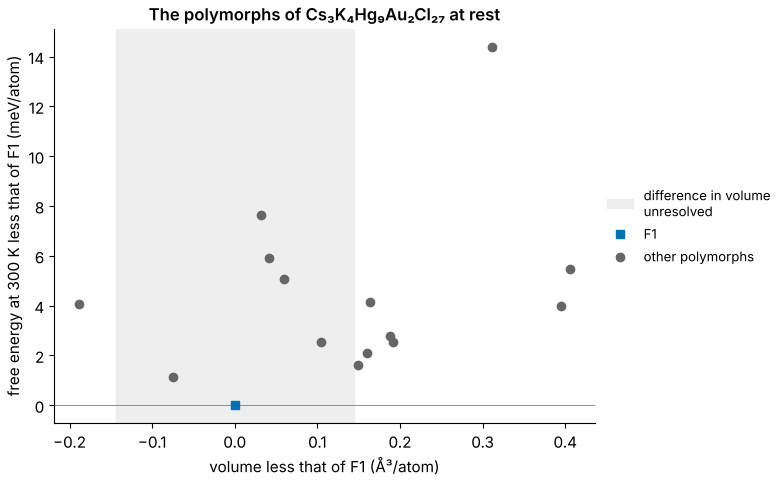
Each polymorph's free energy at 300 K against its static volume, both counted from those of F1. Pressure favours the points to the left.

First order neglects that two polymorphs may compress differently, so it holds only at a pressure that is small beside the bulk modulus. That of F1's main ordering is 16.3 GPa, and the order is followed to a fifth of it, 3.3 GPa. No polymorph that is more than 0.5% denser overtakes F1 at 300 K up to 3.3 GPa. Allowing for a volume that is up to 0.144 Å³/atom smaller than calculated, S17 and S52 might overtake F1 below 3.3 GPa.

### How far to trust it

The thermal terms are the learned potential's and harmonic, which is poor for a polymorph with soft modes, and nothing here measures their error. The volumes are static ones at rest, so thermal expansion is left out. Only polymorphs that were calculated in DFT are compared, so a denser one that is high at rest would be missed, and so would decomposition into other compounds.
